# Powder patterns and thermal motion: Li4MgN2O8, polymorph F1

DFT here is VASP in r²SCAN+rVV10.

The nominal charges in Li4MgN2O8 are Li +1, Mg +2, N +5 and O -2.

The phonons here are calculated in the learned interatomic potential that was used for the structure search.

A powder pattern is how a laboratory would recognise the phase. The lines' places follow from the cell by Bragg's law, λ = 2d sin θ, and their strengths from the structure factor F = Σ f·exp(−2π² g·U·g)·exp(2πi g·r), summed over the atoms. Here g is the reciprocal vector of length 1/d, r an atom's place, U its tensor of mean square displacements, and f its scattering strength. For X-rays f starts at the atomic number and falls with sin θ/λ, and for neutrons it's a fixed length, which doesn't grow with the atomic number. Both come from standard tables for neutral, natural atoms. The wavelength is set to λ = 1.5406 Å (copper Kα₁) throughout.

Polymorph F1 is an ensemble of orderings. Patterns were simulated for ordering F1-1 (P-1, 60 atoms) and ordering F1-4 (P1, 60 atoms), which stand for 88% and 11% of its weight at 300 K, each for itself and for any uncalculated orderings that are assigned to it. The drawn pattern is their sum with those weights. Each is a periodic ordering, so disorder within a crystal isn't included.

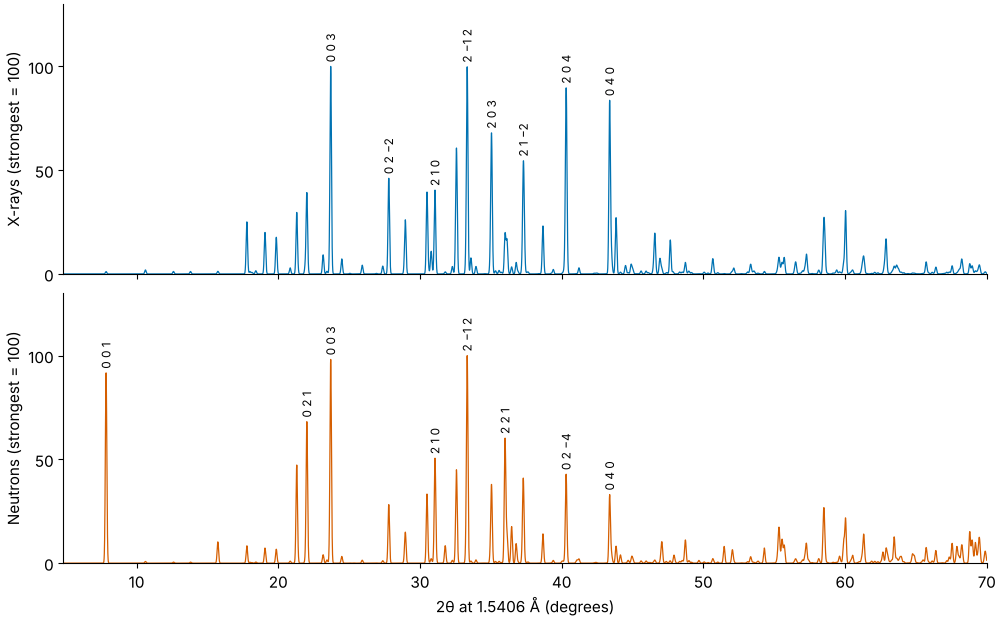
The calculated powder pattern of ordering F1-1 and ordering F1-4, added by their weights as separate crystallites, for X-rays (top) and neutrons (bottom). Lines are given a full width of 0.12°, and some strong peaks are labelled, in the conventional cell of ordering F1-1, by the reflection that adds the most at their top.

## Ordering F1-1

DFT's static cell, in P-1, has a = 6.153, b = 8.280 and c = 11.294 Å, with α = 84.5°, β = 82.1° and γ = 89.9°. The thermal strain comes from the learned potential's phonons in twelve strained cells. To first order it is the elastic compliance times Σ E·γ/V, where E is a mode's energy with its zero-point part, γ its Grüneisen tensor and V the volume. At 300 K that gives 1.06%, 1.13% and 1.03% along a, b and c. The cell then has a = 6.218, b = 8.373 and c = 11.410 Å, with α = 84.6°, β = 82.1° and γ = 90.0°, which is 3.3% larger in volume. The fractional coordinates are left as DFT's.

### Thermal motion

An atom of mass m has U = Σ E·e·e*/(m·ω²), averaged over the mesh's wave vectors and summed over the branches, where E is a mode's energy with its zero-point part and e the atom's part of its eigenvector. These come from the learned potential's harmonic phonons, on a mesh of 8×6×4. A finite mesh misses a little of the longest waves' motion. At 300 K the distinct sites have the following, in Å², with B = 8π²U for the mean.

| Element and Wyckoff letter | x | y | z | Least U | Middle | Greatest | Mean U | B |
| --- | --- | --- | --- | --- | --- | --- | --- | --- |
| Li i | 0.1639 | 0.6520 | 0.8164 | 0.0113 | 0.0124 | 0.0178 | 0.0139 | 1.09 |
| Li i | 0.3220 | 0.8512 | 0.1836 | 0.0112 | 0.0137 | 0.0158 | 0.0136 | 1.07 |
| Li i | 0.8820 | 0.8811 | 0.9617 | 0.0103 | 0.0147 | 0.0300 | 0.0183 | 1.45 |
| Li i | 0.5993 | 0.7487 | 0.5014 | 0.0146 | 0.0166 | 0.0191 | 0.0168 | 1.32 |
| Li i | 0.1763 | 0.1487 | 0.8249 | 0.0110 | 0.0118 | 0.0164 | 0.0131 | 1.03 |
| Li i | 0.1014 | 0.7501 | 0.4997 | 0.0144 | 0.0164 | 0.0189 | 0.0166 | 1.31 |
| Li i | 0.3879 | 0.3822 | 0.9614 | 0.0103 | 0.0145 | 0.0300 | 0.0183 | 1.44 |
| Li i | 0.6622 | 0.6482 | 0.8255 | 0.0113 | 0.0121 | 0.0156 | 0.0130 | 1.03 |
| N i | 0.3765 | 0.5490 | 0.3353 | 0.0078 | 0.0101 | 0.0105 | 0.0095 | 0.75 |
| N i | 0.7941 | 0.9488 | 0.6641 | 0.0078 | 0.0101 | 0.0103 | 0.0094 | 0.74 |
| N i | 0.2951 | 0.9528 | 0.6642 | 0.0078 | 0.0100 | 0.0101 | 0.0093 | 0.73 |
| N i | 0.1235 | 0.4500 | 0.6641 | 0.0078 | 0.0099 | 0.0100 | 0.0092 | 0.73 |
| O i | 0.3705 | 0.6285 | 0.4242 | 0.0089 | 0.0144 | 0.0183 | 0.0139 | 1.09 |
| O i | 0.6008 | 0.8774 | 0.0738 | 0.0058 | 0.0074 | 0.0094 | 0.0076 | 0.60 |
| O i | 0.3313 | 0.8704 | 0.5769 | 0.0089 | 0.0146 | 0.0185 | 0.0140 | 1.11 |
| O i | 0.3875 | 0.6466 | 0.9270 | 0.0058 | 0.0071 | 0.0097 | 0.0075 | 0.59 |
| O i | 0.1937 | 0.8921 | 0.7629 | 0.0102 | 0.0158 | 0.0209 | 0.0156 | 1.23 |
| O i | 0.6428 | 0.9032 | 0.3443 | 0.0085 | 0.0134 | 0.0249 | 0.0156 | 1.23 |
| O i | 0.0684 | 0.5951 | 0.6557 | 0.0086 | 0.0125 | 0.0233 | 0.0148 | 1.17 |
| O i | 0.3224 | 0.6126 | 0.2382 | 0.0105 | 0.0159 | 0.0218 | 0.0161 | 1.27 |
| O i | 0.1677 | 0.1334 | 0.4232 | 0.0086 | 0.0144 | 0.0187 | 0.0139 | 1.09 |
| O i | 0.1053 | 0.8541 | 0.0733 | 0.0059 | 0.0071 | 0.0093 | 0.0075 | 0.59 |
| O i | 0.6931 | 0.8880 | 0.7624 | 0.0104 | 0.0154 | 0.0220 | 0.0159 | 1.26 |
| O i | 0.1458 | 0.9063 | 0.3448 | 0.0087 | 0.0131 | 0.0234 | 0.0151 | 1.19 |
| O i | 0.1076 | 0.3775 | 0.0734 | 0.0059 | 0.0074 | 0.0093 | 0.0075 | 0.59 |
| O i | 0.4348 | 0.4047 | 0.3413 | 0.0086 | 0.0141 | 0.0252 | 0.0160 | 1.26 |
| O i | 0.8707 | 0.6314 | 0.4236 | 0.0086 | 0.0146 | 0.0188 | 0.0140 | 1.11 |
| O i | 0.1743 | 0.3883 | 0.7625 | 0.0100 | 0.0152 | 0.0210 | 0.0154 | 1.21 |
| Mg i | 0.3830 | 0.8809 | 0.9576 | 0.0054 | 0.0072 | 0.0098 | 0.0075 | 0.59 |
| Mg i | 0.1106 | 0.6196 | 0.0431 | 0.0055 | 0.0070 | 0.0100 | 0.0075 | 0.59 |

| T (K) | Mean U of Li | Mean U of N | Mean U of O | Mean U of Mg |
| --- | --- | --- | --- | --- |
| 0 | 0.0076 | 0.0029 | 0.0043 | 0.0027 |
| 100 | 0.0087 | 0.0042 | 0.0059 | 0.0035 |
| 200 | 0.0117 | 0.0067 | 0.0093 | 0.0054 |
| 300 | 0.0154 | 0.0093 | 0.0131 | 0.0075 |
| 400 | 0.0195 | 0.0121 | 0.0171 | 0.0097 |
| 600 | 0.0282 | 0.0177 | 0.0252 | 0.0142 |
| 900 | 0.0414 | 0.0261 | 0.0374 | 0.0210 |

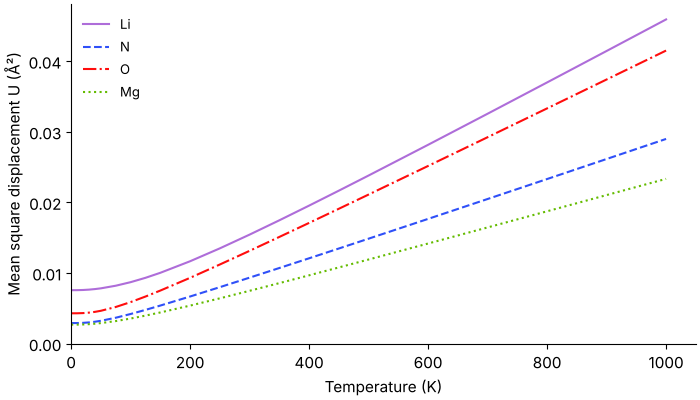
The harmonic mean square displacement along one direction in ordering F1-1, averaged over directions and over each element's atoms. What remains at 0 K is zero-point motion.

### The strongest X-ray line, worked through

For 0 0 3, d = 3.7505 Å, so 2θ = 23.70° and sin θ/λ = 0.1333 per Å. Each element's sum is over its atoms in the calculated cell of 60, and holds their phases and thermal factors.

| Element | f (electrons) | Sum, real part | Imaginary part |
| --- | --- | --- | --- |
| Li | 1.98 | −8.601 | 0.000 |
| N | 5.67 | 7.880 | 0.000 |
| O | 6.75 | 6.346 | 0.000 |
| Mg | 9.79 | 2.733 | 0.000 |

Adding f times each sum gives |F| = 97.1 electrons. The line's strength is |F|² times the number of equivalent reflections, 2, times the Lorentz and polarisation factor (1 + cos²2θ)/(sin²θ·cos θ) = 44.5. Neutrons have the same form without the factor 1 + cos²2θ.

### Lines

From 2θ = 3.1° to 70°, 191 distinct reflections reach 1% of the strongest for X-rays or for neutrons. These are the 150 strongest. Reflections that overlap are listed apart.

| h k l | d (Å) | 2θ (°) | Equivalents | X-ray F (electrons) | X-ray strength (strongest = 100) | Neutron F (fm) | Neutron strength (strongest = 100) |
| --- | --- | --- | --- | --- | --- | --- | --- |
| 0 0 1 | 11.2516 | 7.85 | 2 | 3.3 | 1.1 | 45.6 | 91.6 |
| 0 0 2 | 5.6258 | 15.74 | 2 | 7.1 | 1.2 | 30.5 | 10.3 |
| 1 −1 0 | 4.9831 | 17.79 | 2 | 37.5 | 27.0 | 32.4 | 9.1 |
| 1 −1 1 | 4.6517 | 19.06 | 2 | 35.9 | 21.5 | 32.3 | 7.9 |
| −1 1 1 | 4.4665 | 19.86 | 2 | 34.7 | 18.4 | 31.9 | 7.2 |
| 1 1 −1 | 4.2592 | 20.84 | 2 | 13.9 | 2.7 | 11.7 | 0.9 |
| 0 2 0 | 4.1680 | 21.30 | 2 | 47.7 | 30.2 | 89.3 | 48.9 |
| 1 1 2 | 4.0537 | 21.91 | 2 | 16.7 | 3.5 | 14.0 | 1.1 |
| 0 2 1 | 4.0347 | 22.01 | 2 | 56.3 | 39.1 | 110.1 | 69.8 |
| 1 −1 2 | 3.8361 | 23.17 | 2 | 29.7 | 9.8 | 29.1 | 4.4 |
| 0 0 3 | 3.7505 | 23.70 | 2 | 97.1 | 100.0 | 141.6 | 100.0 |
| −1 1 2 | 3.6326 | 24.49 | 2 | 28.0 | 7.7 | 27.5 | 3.5 |
| 1 1 −2 | 3.4338 | 25.93 | 2 | 22.2 | 4.3 | 18.6 | 1.4 |
| 1 1 3 | 3.2554 | 27.37 | 2 | 22.4 | 3.9 | 18.0 | 1.2 |
| 0 2 −2 | 3.2071 | 27.79 | 2 | 77.7 | 45.7 | 88.0 | 28.5 |
| 2 0 1 | 3.0801 | 28.97 | 2 | 41.8 | 12.1 | 46.1 | 7.2 |
| 2 0 0 | 3.0794 | 28.97 | 2 | 41.3 | 11.8 | 45.8 | 7.1 |
| 1 −1 3 | 3.0789 | 28.98 | 2 | 21.5 | 3.2 | 21.0 | 1.5 |
| 0 2 3 | 2.9291 | 30.49 | 2 | 78.3 | 38.1 | 103.3 | 32.9 |
| −1 1 3 | 2.9206 | 30.58 | 2 | 19.5 | 2.3 | 19.2 | 1.1 |
| 2 1 1 | 2.9019 | 30.79 | 2 | 30.1 | 5.5 | 19.0 | 1.1 |
| 2 −1 0 | 2.9003 | 30.80 | 2 | 30.0 | 5.5 | 18.6 | 1.0 |
| 2 1 0 | 2.8770 | 31.06 | 2 | 58.5 | 20.5 | 91.5 | 24.9 |
| 2 −1 1 | 2.8766 | 31.06 | 2 | 58.3 | 20.3 | 91.3 | 24.9 |
| 2 0 2 | 2.8729 | 31.11 | 2 | 4.1 | 0.1 | 26.3 | 2.1 |
| 2 0 −1 | 2.8712 | 31.12 | 2 | 4.8 | 0.1 | 26.9 | 2.2 |
| 0 0 4 | 2.8129 | 31.79 | 2 | 13.5 | 1.0 | 55.3 | 8.7 |
| 1 1 −3 | 2.7704 | 32.29 | 2 | 25.8 | 3.7 | 22.8 | 1.4 |
| 2 1 2 | 2.7474 | 32.57 | 2 | 77.4 | 32.3 | 94.4 | 24.3 |
| −2 1 1 | 2.7451 | 32.59 | 2 | 76.8 | 31.8 | 94.2 | 24.2 |
| 2 −1 2 | 2.6859 | 33.33 | 2 | 100.2 | 51.5 | 141.5 | 52.3 |
| 2 1 −1 | 2.6854 | 33.34 | 2 | 99.5 | 50.7 | 141.2 | 52.1 |
| 0 2 −3 | 2.6655 | 33.60 | 2 | 38.8 | 7.6 | 20.0 | 1.0 |
| 1 1 4 | 2.6383 | 33.95 | 2 | 27.5 | 3.7 | 25.7 | 1.7 |
| 2 0 3 | 2.5590 | 35.04 | 2 | 89.5 | 36.8 | 94.1 | 21.1 |
| 2 0 −2 | 2.5570 | 35.07 | 2 | 89.3 | 36.7 | 93.2 | 20.7 |
| 1 3 0 | 2.5211 | 35.58 | 2 | 20.4 | 1.9 | 20.4 | 1.0 |
| 2 2 1 | 2.4932 | 35.99 | 2 | 47.1 | 9.6 | 116.8 | 31.0 |
| 2 −2 0 | 2.4915 | 36.02 | 2 | 46.6 | 9.4 | 116.7 | 30.9 |
| 2 1 3 | 2.4844 | 36.13 | 2 | 45.0 | 8.7 | 57.9 | 7.5 |
| −2 1 2 | 2.4820 | 36.16 | 2 | 45.6 | 8.9 | 58.8 | 7.8 |
| 2 2 0 | 2.4622 | 36.46 | 2 | 20.5 | 1.8 | 64.4 | 9.2 |
| 2 −2 1 | 2.4613 | 36.48 | 2 | 19.9 | 1.7 | 63.9 | 9.0 |
| 0 2 4 | 2.4411 | 36.79 | 2 | 36.2 | 5.4 | 65.8 | 9.4 |
| 2 −1 3 | 2.4099 | 37.28 | 2 | 72.5 | 21.1 | 99.0 | 20.8 |
| 2 1 −2 | 2.4089 | 37.30 | 2 | 72.3 | 20.9 | 98.4 | 20.6 |
| 2 2 2 | 2.4071 | 37.33 | 2 | 52.0 | 10.8 | 28.3 | 1.7 |
| −2 2 1 | 2.4049 | 37.36 | 2 | 52.7 | 11.1 | 29.3 | 1.8 |
| 2 2 −1 | 2.3260 | 38.68 | 2 | 56.6 | 11.9 | 61.2 | 7.5 |
| 2 −2 2 | 2.3259 | 38.68 | 2 | 55.9 | 11.5 | 59.6 | 7.1 |
| 1 1 −4 | 2.2847 | 39.41 | 2 | 25.6 | 2.3 | 27.5 | 1.5 |
| 2 0 4 | 2.2358 | 40.31 | 2 | 106.2 | 38.1 | 63.3 | 7.4 |
| 0 2 −4 | 2.2356 | 40.31 | 2 | 71.9 | 17.4 | 118.8 | 26.1 |
| 2 2 3 | 2.2355 | 40.31 | 2 | 22.5 | 1.7 | 33.7 | 2.1 |
| 2 0 −3 | 2.2339 | 40.34 | 2 | 107.6 | 39.0 | 64.9 | 7.8 |
| −2 2 2 | 2.2332 | 40.35 | 2 | 21.8 | 1.6 | 33.0 | 2.0 |
| 1 1 5 | 2.1886 | 41.21 | 2 | 26.9 | 2.3 | 29.7 | 1.6 |
| 0 4 1 | 2.0847 | 43.37 | 2 | 62.7 | 11.3 | 40.2 | 2.6 |
| 0 4 0 | 2.0840 | 43.39 | 2 | 166.8 | 79.7 | 144.5 | 33.9 |
| 0 2 5 | 2.0634 | 43.84 | 2 | 98.6 | 27.2 | 72.4 | 8.3 |
| 2 3 0 | 2.0504 | 44.13 | 2 | 12.8 | 0.5 | 36.2 | 2.1 |
| 2 −3 1 | 2.0495 | 44.15 | 2 | 12.6 | 0.4 | 36.3 | 2.1 |
| 2 3 2 | 2.0350 | 44.49 | 2 | 27.6 | 2.1 | 0.9 | 0.0 |
| −2 3 1 | 2.0333 | 44.52 | 2 | 28.2 | 2.2 | 1.4 | 0.0 |
| 0 4 2 | 2.0173 | 44.90 | 2 | 41.8 | 4.6 | 13.1 | 0.3 |
| 0 4 −1 | 2.0153 | 44.94 | 2 | 13.3 | 0.5 | 44.7 | 3.0 |
| 2 0 5 | 1.9492 | 46.56 | 2 | 67.9 | 11.3 | 24.9 | 0.9 |
| 2 0 −4 | 1.9477 | 46.59 | 2 | 67.9 | 11.2 | 24.4 | 0.9 |
| 2 3 3 | 1.9354 | 46.91 | 2 | 39.5 | 3.7 | 4.5 | 0.0 |
| −2 3 2 | 1.9336 | 46.95 | 2 | 40.9 | 4.0 | 7.0 | 0.1 |
| 2 1 5 | 1.9299 | 47.05 | 2 | 15.4 | 0.6 | 60.9 | 5.2 |
| −2 1 4 | 1.9281 | 47.09 | 2 | 16.2 | 0.6 | 61.3 | 5.3 |
| 0 2 −5 | 1.9062 | 47.67 | 2 | 81.5 | 15.4 | 15.8 | 0.3 |
| 0 4 −2 | 1.8967 | 47.92 | 2 | 1.9 | 0.0 | 55.4 | 4.2 |
| 2 −1 5 | 1.8676 | 48.72 | 2 | 37.3 | 3.1 | 68.1 | 6.2 |
| 2 1 −4 | 1.8665 | 48.75 | 2 | 36.3 | 2.9 | 67.7 | 6.1 |
| 2 3 4 | 1.8011 | 50.64 | 2 | 45.5 | 4.2 | 32.3 | 1.3 |
| −2 3 3 | 1.7994 | 50.69 | 2 | 43.6 | 3.8 | 29.7 | 1.1 |
| 0 2 6 | 1.7741 | 51.47 | 2 | 10.3 | 0.2 | 83.4 | 8.4 |
| 0 4 4 | 1.7558 | 52.04 | 2 | 16.7 | 0.5 | 72.6 | 6.3 |
| 0 4 −3 | 1.7527 | 52.14 | 2 | 39.1 | 2.9 | 24.9 | 0.7 |
| 2 −3 4 | 1.6882 | 54.29 | 2 | 9.6 | 0.2 | 55.6 | 3.4 |
| 2 3 −3 | 1.6880 | 54.30 | 2 | 9.0 | 0.1 | 55.0 | 3.4 |
| 2 4 3 | 1.6606 | 55.27 | 2 | 33.7 | 1.9 | 64.6 | 4.5 |
| −2 4 2 | 1.6593 | 55.32 | 2 | 34.5 | 2.0 | 64.8 | 4.5 |
| 2 4 −1 | 1.6587 | 55.34 | 2 | 41.4 | 2.8 | 74.6 | 6.0 |
| 2 −4 2 | 1.6582 | 55.36 | 2 | 39.2 | 2.5 | 72.5 | 5.7 |
| 2 3 5 | 1.6544 | 55.50 | 2 | 32.3 | 1.7 | 47.2 | 2.4 |
| −2 3 4 | 1.6528 | 55.56 | 2 | 32.3 | 1.7 | 46.1 | 2.3 |
| 0 2 −6 | 1.6527 | 55.56 | 2 | 35.7 | 2.1 | 82.6 | 7.3 |
| 2 −1 6 | 1.6492 | 55.69 | 2 | 52.3 | 4.4 | 68.0 | 4.9 |
| 2 1 −5 | 1.6482 | 55.72 | 2 | 52.8 | 4.5 | 68.4 | 5.0 |
| 2 2 6 | 1.6277 | 56.49 | 2 | 48.2 | 3.7 | 36.3 | 1.4 |
| −2 2 5 | 1.6262 | 56.55 | 2 | 46.3 | 3.4 | 33.6 | 1.2 |
| 0 0 7 | 1.6074 | 57.27 | 2 | 68.2 | 7.1 | 98.2 | 9.9 |
| 0 4 5 | 1.6066 | 57.30 | 2 | 43.7 | 2.9 | 1.2 | 0.0 |
| 2 4 4 | 1.5774 | 58.46 | 2 | 93.7 | 12.8 | 119.6 | 14.1 |
| −2 4 3 | 1.5761 | 58.52 | 2 | 94.3 | 12.9 | 120.0 | 14.2 |
| 2 4 −2 | 1.5749 | 58.57 | 2 | 57.3 | 4.8 | 44.7 | 2.0 |
| 2 −4 3 | 1.5747 | 58.57 | 2 | 57.4 | 4.8 | 44.1 | 1.9 |
| 0 2 7 | 1.5497 | 59.61 | 2 | 5.4 | 0.0 | 50.4 | 2.4 |
| 2 −3 5 | 1.5429 | 59.90 | 2 | 20.7 | 0.6 | 65.6 | 4.1 |
| 2 3 −4 | 1.5426 | 59.91 | 2 | 20.1 | 0.6 | 65.2 | 4.1 |
| 4 0 2 | 1.5400 | 60.02 | 2 | 105.4 | 15.3 | 112.2 | 12.0 |
| 4 0 0 | 1.5397 | 60.04 | 2 | 104.7 | 15.0 | 111.9 | 11.9 |
| 2 −2 6 | 1.5394 | 60.05 | 2 | 38.4 | 2.0 | 14.5 | 0.2 |
| 2 2 −5 | 1.5388 | 60.08 | 2 | 38.1 | 2.0 | 15.5 | 0.2 |
| 4 1 1 | 1.5283 | 60.53 | 2 | 24.7 | 0.8 | 44.9 | 1.9 |
| 2 0 7 | 1.5129 | 61.21 | 2 | 38.0 | 1.9 | 29.7 | 0.8 |
| 2 0 −6 | 1.5119 | 61.26 | 2 | 40.7 | 2.2 | 33.9 | 1.1 |
| 4 −1 2 | 1.5108 | 61.31 | 2 | 38.5 | 1.9 | 75.0 | 5.2 |
| 2 1 7 | 1.5108 | 61.31 | 2 | 40.7 | 2.2 | 51.9 | 2.5 |
| 4 1 0 | 1.5107 | 61.31 | 2 | 39.1 | 2.0 | 75.8 | 5.3 |
| −2 1 6 | 1.5096 | 61.36 | 2 | 40.1 | 2.1 | 51.1 | 2.4 |
| 4 1 3 | 1.4817 | 62.65 | 2 | 13.1 | 0.2 | 60.5 | 3.3 |
| −4 1 1 | 1.4808 | 62.69 | 2 | 12.9 | 0.2 | 60.4 | 3.2 |
| 2 4 5 | 1.4793 | 62.76 | 2 | 46.4 | 2.7 | 4.4 | 0.0 |
| −2 4 4 | 1.4780 | 62.82 | 2 | 44.6 | 2.5 | 1.2 | 0.0 |
| 2 4 −3 | 1.4765 | 62.89 | 2 | 79.5 | 7.8 | 60.8 | 3.3 |
| 2 −4 4 | 1.4765 | 62.89 | 2 | 78.6 | 7.6 | 60.1 | 3.2 |
| 2 5 1 | 1.4745 | 62.99 | 2 | 5.5 | 0.0 | 47.3 | 2.0 |
| 0 4 6 | 1.4645 | 63.47 | 2 | 47.3 | 2.7 | 105.6 | 9.8 |
| 2 2 7 | 1.4615 | 63.61 | 2 | 44.8 | 2.4 | 39.3 | 1.3 |
| −2 2 6 | 1.4603 | 63.67 | 2 | 44.7 | 2.4 | 40.2 | 1.4 |
| 0 2 −7 | 1.4543 | 63.97 | 2 | 22.6 | 0.6 | 57.9 | 2.9 |
| 4 2 0 | 1.4385 | 64.75 | 2 | 13.5 | 0.2 | 49.0 | 2.0 |
| 4 −2 2 | 1.4383 | 64.76 | 2 | 13.6 | 0.2 | 49.7 | 2.1 |
| 4 0 4 | 1.4364 | 64.86 | 2 | 12.5 | 0.2 | 49.9 | 2.1 |
| 4 0 −2 | 1.4356 | 64.90 | 2 | 12.9 | 0.2 | 50.0 | 2.1 |
| 2 5 −1 | 1.4199 | 65.71 | 2 | 49.8 | 2.8 | 68.0 | 3.8 |
| 2 −5 2 | 1.4195 | 65.73 | 2 | 50.0 | 2.8 | 66.9 | 3.7 |
| 0 0 8 | 1.4065 | 66.42 | 2 | 46.9 | 2.4 | 63.2 | 3.3 |
| 0 6 0 | 1.3893 | 67.34 | 2 | 30.2 | 1.0 | 62.6 | 3.1 |
| 2 −2 7 | 1.3858 | 67.54 | 2 | 45.0 | 2.2 | 81.4 | 5.3 |
| 2 2 −6 | 1.3852 | 67.57 | 2 | 44.2 | 2.1 | 79.8 | 5.1 |
| 0 6 2 | 1.3795 | 67.89 | 2 | 18.8 | 0.4 | 99.0 | 7.8 |
| 2 −4 5 | 1.3737 | 68.21 | 2 | 48.0 | 2.4 | 50.6 | 2.0 |
| 4 2 4 | 1.3737 | 68.22 | 2 | 21.6 | 0.5 | 55.8 | 2.5 |
| 2 4 −4 | 1.3736 | 68.22 | 2 | 49.1 | 2.5 | 53.3 | 2.2 |
| −4 2 2 | 1.3725 | 68.28 | 2 | 20.9 | 0.5 | 55.8 | 2.5 |
| 0 2 8 | 1.3725 | 68.28 | 2 | 48.9 | 2.5 | 49.3 | 1.9 |
| 2 5 −2 | 1.3637 | 68.78 | 2 | 45.6 | 2.1 | 91.1 | 6.5 |
| 2 −5 3 | 1.3635 | 68.80 | 2 | 47.3 | 2.3 | 94.2 | 6.9 |
| 4 0 5 | 1.3610 | 68.94 | 2 | 48.0 | 2.3 | 92.7 | 6.7 |
| 4 0 −3 | 1.3601 | 68.99 | 2 | 47.7 | 2.3 | 92.6 | 6.7 |
| 4 3 1 | 1.3569 | 69.18 | 2 | 28.9 | 0.8 | 85.8 | 5.7 |
| 4 −3 1 | 1.3563 | 69.21 | 2 | 27.9 | 0.8 | 84.2 | 5.5 |
| 2 1 8 | 1.3525 | 69.43 | 2 | 46.4 | 2.2 | 95.6 | 7.0 |
| −2 1 7 | 1.3516 | 69.49 | 2 | 46.8 | 2.2 | 96.0 | 7.1 |
| 0 6 3 | 1.3449 | 69.89 | 2 | 27.3 | 0.7 | 74.8 | 4.3 |

## Ordering F1-4

DFT's static cell, in P1, has a = 6.158, b = 8.286 and c = 11.293 Å, with α = 95.5°, β = 98.1° and γ = 90.0°. The thermal strain comes from the learned potential's phonons in twelve strained cells. To first order it is the elastic compliance times Σ E·γ/V, where E is a mode's energy with its zero-point part, γ its Grüneisen tensor and V the volume. At 300 K that gives 1.19%, 0.84% and 1.19% along a, b and c. The cell then has a = 6.231, b = 8.356 and c = 11.426 Å, with α = 95.4°, β = 97.9° and γ = 90.1°, which is 3.3% larger in volume. The fractional coordinates are left as DFT's.

### Thermal motion

An atom of mass m has U = Σ E·e·e*/(m·ω²), averaged over the mesh's wave vectors and summed over the branches, where E is a mode's energy with its zero-point part and e the atom's part of its eigenvector. These come from the learned potential's harmonic phonons, on a mesh of 8×6×4. A finite mesh misses a little of the longest waves' motion. At 300 K the distinct sites have the following, in Å², with B = 8π²U for the mean.

| Element and Wyckoff letter | x | y | z | Least U | Middle | Greatest | Mean U | B |
| --- | --- | --- | --- | --- | --- | --- | --- | --- |
| Li a | 0.8289 | 0.3624 | 0.8263 | 0.0116 | 0.0119 | 0.0166 | 0.0134 | 1.06 |
| Li a | 0.6725 | 0.1482 | 0.1844 | 0.0121 | 0.0137 | 0.0188 | 0.0149 | 1.17 |
| Li a | 0.4050 | 0.2508 | 0.4990 | 0.0148 | 0.0170 | 0.0186 | 0.0168 | 1.33 |
| Li a | 0.8115 | 0.8398 | 0.8161 | 0.0115 | 0.0137 | 0.0168 | 0.0140 | 1.10 |
| Li a | 0.1727 | 0.1462 | 0.1842 | 0.0119 | 0.0150 | 0.0168 | 0.0146 | 1.15 |
| Li a | 0.9062 | 0.2513 | 0.4997 | 0.0148 | 0.0169 | 0.0184 | 0.0167 | 1.32 |
| Li a | 0.8782 | 0.4053 | 0.0381 | 0.0106 | 0.0132 | 0.0192 | 0.0143 | 1.13 |
| Li a | 0.3147 | 0.8416 | 0.8247 | 0.0115 | 0.0119 | 0.0163 | 0.0132 | 1.04 |
| Li a | 0.1563 | 0.6514 | 0.1751 | 0.0112 | 0.0119 | 0.0154 | 0.0128 | 1.01 |
| Li a | 0.6037 | 0.6175 | 0.9615 | 0.0104 | 0.0144 | 0.0234 | 0.0160 | 1.27 |
| Li a | 0.1092 | 0.7493 | 0.5009 | 0.0147 | 0.0164 | 0.0210 | 0.0174 | 1.37 |
| Li a | 0.3273 | 0.3588 | 0.8180 | 0.0113 | 0.0138 | 0.0168 | 0.0139 | 1.10 |
| Li a | 0.6561 | 0.6522 | 0.1755 | 0.0108 | 0.0117 | 0.0164 | 0.0130 | 1.02 |
| Li a | 0.1043 | 0.6166 | 0.9617 | 0.0105 | 0.0142 | 0.0231 | 0.0159 | 1.26 |
| Li a | 0.6094 | 0.7502 | 0.5012 | 0.0145 | 0.0163 | 0.0201 | 0.0170 | 1.34 |
| Li a | 0.3720 | 0.8561 | 0.0345 | 0.0107 | 0.0123 | 0.0195 | 0.0142 | 1.12 |
| N a | 0.6280 | 0.4515 | 0.3352 | 0.0080 | 0.0101 | 0.0106 | 0.0096 | 0.76 |
| N a | 0.2094 | 0.0505 | 0.6666 | 0.0083 | 0.0100 | 0.0107 | 0.0097 | 0.76 |
| N a | 0.7997 | 0.9514 | 0.3374 | 0.0082 | 0.0098 | 0.0102 | 0.0094 | 0.74 |
| N a | 0.7091 | 0.0537 | 0.6657 | 0.0084 | 0.0098 | 0.0107 | 0.0096 | 0.76 |
| N a | 0.2992 | 0.9503 | 0.3371 | 0.0080 | 0.0101 | 0.0104 | 0.0095 | 0.75 |
| N a | 0.8807 | 0.5466 | 0.6636 | 0.0077 | 0.0101 | 0.0109 | 0.0096 | 0.76 |
| N a | 0.1289 | 0.4502 | 0.3350 | 0.0080 | 0.0103 | 0.0110 | 0.0098 | 0.77 |
| N a | 0.3804 | 0.5481 | 0.6633 | 0.0077 | 0.0101 | 0.0107 | 0.0095 | 0.75 |
| O a | 0.6347 | 0.3697 | 0.4229 | 0.0089 | 0.0150 | 0.0189 | 0.0142 | 1.12 |
| O a | 0.3890 | 0.1502 | 0.0731 | 0.0057 | 0.0074 | 0.0104 | 0.0078 | 0.62 |
| O a | 0.6739 | 0.1315 | 0.5760 | 0.0091 | 0.0147 | 0.0189 | 0.0142 | 1.12 |
| O a | 0.5999 | 0.3566 | 0.9290 | 0.0059 | 0.0074 | 0.0094 | 0.0076 | 0.60 |
| O a | 0.7979 | 0.1212 | 0.7655 | 0.0105 | 0.0152 | 0.0236 | 0.0164 | 1.29 |
| O a | 0.3623 | 0.0947 | 0.3444 | 0.0089 | 0.0135 | 0.0234 | 0.0152 | 1.20 |
| O a | 0.9424 | 0.4036 | 0.6553 | 0.0088 | 0.0140 | 0.0243 | 0.0157 | 1.24 |
| O a | 0.6744 | 0.3886 | 0.2360 | 0.0107 | 0.0159 | 0.0221 | 0.0162 | 1.28 |
| O a | 0.8411 | 0.8694 | 0.4246 | 0.0089 | 0.0144 | 0.0192 | 0.0142 | 1.12 |
| O a | 0.8888 | 0.1159 | 0.0733 | 0.0057 | 0.0081 | 0.0092 | 0.0077 | 0.60 |
| O a | 0.1742 | 0.1285 | 0.5768 | 0.0093 | 0.0149 | 0.0186 | 0.0143 | 1.13 |
| O a | 0.5955 | 0.8768 | 0.9249 | 0.0059 | 0.0081 | 0.0093 | 0.0078 | 0.61 |
| O a | 0.2991 | 0.1186 | 0.7663 | 0.0105 | 0.0153 | 0.0234 | 0.0164 | 1.29 |
| O a | 0.8626 | 0.0957 | 0.3450 | 0.0088 | 0.0128 | 0.0227 | 0.0148 | 1.16 |
| O a | 0.6577 | 0.9071 | 0.6580 | 0.0090 | 0.0129 | 0.0243 | 0.0154 | 1.22 |
| O a | 0.6922 | 0.8917 | 0.2402 | 0.0101 | 0.0151 | 0.0203 | 0.0152 | 1.20 |
| O a | 0.3408 | 0.8690 | 0.4246 | 0.0087 | 0.0143 | 0.0190 | 0.0140 | 1.11 |
| O a | 0.8823 | 0.6446 | 0.0732 | 0.0062 | 0.0066 | 0.0093 | 0.0074 | 0.58 |
| O a | 0.3793 | 0.6323 | 0.5773 | 0.0085 | 0.0146 | 0.0196 | 0.0142 | 1.12 |
| O a | 0.0916 | 0.8763 | 0.9245 | 0.0060 | 0.0081 | 0.0094 | 0.0078 | 0.62 |
| O a | 0.3204 | 0.6054 | 0.7602 | 0.0106 | 0.0147 | 0.0204 | 0.0152 | 1.20 |
| O a | 0.5766 | 0.5968 | 0.3440 | 0.0089 | 0.0135 | 0.0248 | 0.0158 | 1.24 |
| O a | 0.1576 | 0.9044 | 0.6595 | 0.0088 | 0.0137 | 0.0257 | 0.0161 | 1.27 |
| O a | 0.1917 | 0.8903 | 0.2403 | 0.0105 | 0.0154 | 0.0209 | 0.0156 | 1.23 |
| O a | 0.1342 | 0.3701 | 0.4236 | 0.0089 | 0.0148 | 0.0186 | 0.0141 | 1.12 |
| O a | 0.3825 | 0.6275 | 0.0736 | 0.0062 | 0.0067 | 0.0093 | 0.0074 | 0.59 |
| O a | 0.8784 | 0.6311 | 0.5776 | 0.0088 | 0.0145 | 0.0193 | 0.0142 | 1.12 |
| O a | 0.1032 | 0.3560 | 0.9291 | 0.0059 | 0.0073 | 0.0096 | 0.0076 | 0.60 |
| O a | 0.8194 | 0.6038 | 0.7603 | 0.0109 | 0.0153 | 0.0203 | 0.0155 | 1.22 |
| O a | 0.0771 | 0.5954 | 0.3423 | 0.0090 | 0.0143 | 0.0248 | 0.0161 | 1.27 |
| O a | 0.4394 | 0.4041 | 0.6545 | 0.0089 | 0.0132 | 0.0230 | 0.0150 | 1.19 |
| O a | 0.1770 | 0.3854 | 0.2370 | 0.0111 | 0.0157 | 0.0233 | 0.0167 | 1.32 |
| Mg a | 0.1088 | 0.1196 | 0.9578 | 0.0055 | 0.0067 | 0.0101 | 0.0075 | 0.59 |
| Mg a | 0.8738 | 0.8714 | 0.0398 | 0.0056 | 0.0067 | 0.0102 | 0.0075 | 0.59 |
| Mg a | 0.6088 | 0.1203 | 0.9576 | 0.0059 | 0.0064 | 0.0102 | 0.0075 | 0.59 |
| Mg a | 0.3808 | 0.3901 | 0.0445 | 0.0059 | 0.0067 | 0.0105 | 0.0077 | 0.61 |

| T (K) | Mean U of Li | Mean U of N | Mean U of O | Mean U of Mg |
| --- | --- | --- | --- | --- |
| 0 | 0.0074 | 0.0029 | 0.0043 | 0.0027 |
| 100 | 0.0085 | 0.0043 | 0.0059 | 0.0036 |
| 200 | 0.0113 | 0.0068 | 0.0094 | 0.0054 |
| 300 | 0.0149 | 0.0096 | 0.0133 | 0.0075 |
| 400 | 0.0188 | 0.0124 | 0.0173 | 0.0098 |
| 600 | 0.0270 | 0.0181 | 0.0255 | 0.0143 |
| 900 | 0.0398 | 0.0268 | 0.0379 | 0.0213 |

### The strongest X-ray line, worked through

For 0 0 3, d = 3.7560 Å, so 2θ = 23.67° and sin θ/λ = 0.1331 per Å. Each element's sum is over its atoms in the calculated cell of 60, and holds their phases and thermal factors.

| Element | f (electrons) | Sum, real part | Imaginary part |
| --- | --- | --- | --- |
| Li | 1.99 | −8.541 | −0.156 |
| N | 5.67 | 7.874 | 0.069 |
| O | 6.75 | 6.379 | 0.025 |
| Mg | 9.80 | 2.758 | −0.005 |

Adding f times each sum gives |F| = 97.7 electrons. The line's strength is |F|² times the number of equivalent reflections, 2, times the Lorentz and polarisation factor (1 + cos²2θ)/(sin²θ·cos θ) = 44.7. Neutrons have the same form without the factor 1 + cos²2θ.

### Lines

From 2θ = 3.1° to 70°, 193 distinct reflections reach 1% of the strongest for X-rays or for neutrons. These are the 150 strongest. Reflections that overlap are listed apart.

| h k l | d (Å) | 2θ (°) | Equivalents | X-ray F (electrons) | X-ray strength (strongest = 100) | Neutron F (fm) | Neutron strength (strongest = 100) |
| --- | --- | --- | --- | --- | --- | --- | --- |
| 0 0 1 | 11.2680 | 7.84 | 2 | 3.3 | 1.1 | 45.6 | 91.2 |
| 0 1 0 | 8.3183 | 10.63 | 2 | 17.4 | 16.2 | 17.1 | 7.0 |
| 0 1 −1 | 7.0171 | 12.60 | 2 | 16.3 | 10.1 | 16.1 | 4.4 |
| 0 1 1 | 6.4087 | 13.81 | 2 | 17.8 | 10.0 | 17.4 | 4.3 |
| 0 0 2 | 5.6340 | 15.72 | 2 | 7.4 | 1.3 | 30.5 | 10.3 |
| 1 −1 0 | 4.9909 | 17.76 | 2 | 18.8 | 6.7 | 16.3 | 2.3 |
| 1 1 0 | 4.9226 | 18.01 | 2 | 18.8 | 6.5 | 16.4 | 2.3 |
| 0 1 −2 | 4.8843 | 18.15 | 2 | 18.3 | 6.1 | 17.2 | 2.5 |
| 1 1 −1 | 4.8133 | 18.42 | 2 | 18.8 | 6.2 | 16.4 | 2.2 |
| −1 1 1 | 4.6584 | 19.04 | 2 | 18.6 | 5.7 | 16.7 | 2.1 |
| 1 −1 1 | 4.4737 | 19.83 | 2 | 18.8 | 5.4 | 17.2 | 2.1 |
| 0 1 2 | 4.4723 | 19.84 | 2 | 17.2 | 4.4 | 15.2 | 1.6 |
| 1 1 1 | 4.2592 | 20.84 | 2 | 18.0 | 4.4 | 16.6 | 1.8 |
| 0 2 0 | 4.1591 | 21.35 | 2 | 47.3 | 29.1 | 88.9 | 48.0 |
| 1 1 −2 | 4.0552 | 21.90 | 2 | 18.1 | 4.0 | 16.8 | 1.6 |
| 0 2 −1 | 4.0276 | 22.05 | 2 | 56.0 | 38.0 | 110.0 | 69.0 |
| −1 1 2 | 3.8414 | 23.14 | 2 | 17.6 | 3.4 | 16.4 | 1.4 |
| 0 0 3 | 3.7560 | 23.67 | 2 | 97.7 | 100.0 | 141.8 | 100.0 |
| 1 −1 2 | 3.6386 | 24.44 | 2 | 17.2 | 2.9 | 16.0 | 1.2 |
| 0 1 −3 | 3.5516 | 25.05 | 2 | 16.5 | 2.5 | 13.3 | 0.8 |
| 1 1 2 | 3.4354 | 25.91 | 2 | 17.1 | 2.5 | 15.8 | 1.0 |
| 0 1 3 | 3.3078 | 26.93 | 2 | 16.4 | 2.1 | 13.3 | 0.7 |
| 1 1 −3 | 3.2580 | 27.35 | 2 | 16.8 | 2.2 | 15.3 | 0.9 |
| 0 2 2 | 3.2043 | 27.82 | 2 | 77.6 | 44.9 | 87.7 | 28.1 |
| 2 0 −1 | 3.0865 | 28.90 | 2 | 40.1 | 11.0 | 44.9 | 6.9 |
| 2 0 0 | 3.0858 | 28.91 | 2 | 43.6 | 13.0 | 47.1 | 7.5 |
| 0 2 −3 | 2.9288 | 30.50 | 2 | 78.4 | 37.6 | 103.2 | 32.7 |
| 2 1 −1 | 2.9046 | 30.76 | 2 | 43.7 | 11.5 | 31.3 | 3.0 |
| −2 1 1 | 2.8829 | 31.00 | 2 | 48.4 | 13.8 | 82.4 | 20.2 |
| 2 1 0 | 2.8797 | 31.03 | 2 | 68.2 | 27.4 | 99.0 | 29.1 |
| 2 0 1 | 2.8770 | 31.06 | 2 | 4.7 | 0.1 | 26.6 | 2.1 |
| 0 0 4 | 2.8170 | 31.74 | 2 | 12.7 | 0.9 | 54.9 | 8.6 |
| 2 −1 1 | 2.7511 | 32.52 | 2 | 95.0 | 48.1 | 111.3 | 33.7 |
| 2 1 −2 | 2.7502 | 32.53 | 2 | 63.3 | 21.4 | 81.1 | 17.9 |
| −2 1 2 | 2.6914 | 33.26 | 2 | 108.7 | 59.9 | 149.4 | 58.3 |
| 2 1 1 | 2.6879 | 33.31 | 2 | 98.7 | 49.3 | 139.6 | 50.7 |
| 0 2 3 | 2.6649 | 33.60 | 2 | 38.3 | 7.3 | 19.9 | 1.0 |
| 2 0 −3 | 2.5638 | 34.97 | 2 | 88.4 | 35.5 | 93.4 | 20.8 |
| 2 0 2 | 2.5619 | 35.00 | 2 | 92.0 | 38.4 | 96.0 | 21.9 |
| 2 −2 0 | 2.4954 | 35.96 | 2 | 44.6 | 8.5 | 113.8 | 29.2 |
| 2 2 −1 | 2.4923 | 36.01 | 2 | 48.1 | 9.9 | 118.0 | 31.4 |
| 2 1 −3 | 2.4872 | 36.08 | 2 | 60.9 | 15.7 | 73.5 | 12.1 |
| 2 −1 2 | 2.4871 | 36.08 | 2 | 29.7 | 3.7 | 42.6 | 4.1 |
| −2 2 1 | 2.4650 | 36.42 | 2 | 21.0 | 1.8 | 65.5 | 9.5 |
| 2 2 0 | 2.4613 | 36.48 | 2 | 18.3 | 1.4 | 60.6 | 8.1 |
| 0 2 −4 | 2.4422 | 36.77 | 2 | 36.3 | 5.4 | 65.4 | 9.3 |
| −2 1 3 | 2.4145 | 37.21 | 2 | 67.3 | 18.0 | 93.1 | 18.4 |
| 2 1 2 | 2.4114 | 37.26 | 2 | 74.1 | 21.7 | 100.4 | 21.3 |
| 2 −2 1 | 2.4088 | 37.30 | 2 | 52.4 | 10.9 | 30.4 | 1.9 |
| 2 2 −2 | 2.4067 | 37.33 | 2 | 49.7 | 9.7 | 26.4 | 1.5 |
| −2 2 2 | 2.3292 | 38.62 | 2 | 53.7 | 10.5 | 56.8 | 6.4 |
| 2 2 1 | 2.3255 | 38.69 | 2 | 54.9 | 11.0 | 59.9 | 7.1 |
| 2 0 −4 | 2.2397 | 40.23 | 2 | 107.2 | 38.4 | 65.5 | 7.9 |
| 2 0 3 | 2.2379 | 40.27 | 2 | 104.7 | 36.5 | 61.1 | 6.9 |
| 2 −2 2 | 2.2369 | 40.29 | 2 | 23.7 | 1.9 | 34.4 | 2.2 |
| 0 2 4 | 2.2362 | 40.30 | 2 | 72.8 | 17.6 | 119.0 | 26.0 |
| 2 2 −3 | 2.2357 | 40.31 | 2 | 24.1 | 1.9 | 35.2 | 2.3 |
| 2 1 −4 | 2.1988 | 41.02 | 2 | 15.9 | 0.8 | 37.6 | 2.5 |
| 0 4 −1 | 2.0805 | 43.46 | 2 | 61.0 | 10.5 | 39.6 | 2.5 |
| 0 4 0 | 2.0796 | 43.48 | 2 | 165.7 | 77.0 | 144.8 | 33.7 |
| 2 −3 0 | 2.0774 | 43.53 | 2 | 27.8 | 2.2 | 34.1 | 1.9 |
| 0 2 −5 | 2.0650 | 43.81 | 2 | 98.6 | 26.8 | 72.8 | 8.4 |
| 2 3 0 | 2.0479 | 44.19 | 2 | 16.2 | 0.7 | 44.1 | 3.0 |
| 2 −3 1 | 2.0350 | 44.48 | 2 | 29.3 | 2.3 | 16.9 | 0.4 |
| 2 3 −2 | 2.0328 | 44.54 | 2 | 32.3 | 2.8 | 15.6 | 0.4 |
| 0 4 −2 | 2.0138 | 44.98 | 2 | 40.5 | 4.3 | 12.3 | 0.2 |
| 0 4 1 | 2.0113 | 45.04 | 2 | 13.2 | 0.5 | 43.9 | 2.9 |
| 2 0 −5 | 1.9525 | 46.47 | 2 | 68.9 | 11.5 | 25.6 | 0.9 |
| 2 0 4 | 1.9510 | 46.51 | 2 | 65.3 | 10.3 | 23.0 | 0.8 |
| 2 −3 2 | 1.9354 | 46.91 | 2 | 38.3 | 3.5 | 9.5 | 0.1 |
| 2 3 −3 | 1.9339 | 46.95 | 2 | 39.9 | 3.8 | 6.0 | 0.1 |
| 2 1 −5 | 1.9324 | 46.98 | 2 | 5.2 | 0.1 | 46.3 | 3.0 |
| 2 −1 4 | 1.9318 | 47.00 | 2 | 27.6 | 1.8 | 73.4 | 7.6 |
| 0 2 5 | 1.9072 | 47.64 | 2 | 80.0 | 14.6 | 15.0 | 0.3 |
| 0 4 2 | 1.8936 | 48.01 | 2 | 3.0 | 0.0 | 56.1 | 4.3 |
| −2 1 5 | 1.8707 | 48.63 | 2 | 37.3 | 3.0 | 63.5 | 5.3 |
| 2 1 4 | 1.8687 | 48.69 | 2 | 43.6 | 4.1 | 79.1 | 8.3 |
| 2 −3 3 | 1.8013 | 50.64 | 2 | 48.6 | 4.7 | 29.8 | 1.1 |
| 2 3 −4 | 1.8003 | 50.67 | 2 | 47.1 | 4.4 | 37.6 | 1.8 |
| 0 2 −6 | 1.7758 | 51.41 | 2 | 10.5 | 0.2 | 83.1 | 8.3 |
| 0 4 −4 | 1.7543 | 52.09 | 2 | 16.9 | 0.5 | 72.5 | 6.2 |
| 0 4 3 | 1.7505 | 52.21 | 2 | 38.9 | 2.8 | 25.0 | 0.7 |
| −2 3 4 | 1.6896 | 54.25 | 2 | 6.7 | 0.1 | 43.6 | 2.1 |
| 2 3 3 | 1.6872 | 54.33 | 2 | 22.8 | 0.9 | 66.0 | 4.8 |
| 2 −4 2 | 1.6598 | 55.30 | 2 | 35.9 | 2.1 | 66.3 | 4.7 |
| −2 4 2 | 1.6584 | 55.35 | 2 | 37.6 | 2.3 | 69.9 | 5.2 |
| 2 4 −3 | 1.6584 | 55.36 | 2 | 34.1 | 1.9 | 65.3 | 4.6 |
| 2 4 1 | 1.6561 | 55.44 | 2 | 39.4 | 2.5 | 73.0 | 5.7 |
| 2 −3 4 | 1.6548 | 55.49 | 2 | 30.5 | 1.5 | 48.9 | 2.5 |
| 0 2 6 | 1.6539 | 55.52 | 2 | 34.8 | 2.0 | 81.8 | 7.1 |
| −2 1 6 | 1.6519 | 55.59 | 2 | 56.7 | 5.2 | 76.3 | 6.2 |
| 2 1 5 | 1.6502 | 55.65 | 2 | 47.1 | 3.6 | 58.0 | 3.6 |
| 2 2 −6 | 1.6290 | 56.44 | 2 | 46.9 | 3.4 | 34.2 | 1.2 |
| 2 −2 5 | 1.6289 | 56.45 | 2 | 49.2 | 3.8 | 37.4 | 1.5 |
| 0 0 7 | 1.6097 | 57.18 | 2 | 67.1 | 6.8 | 97.4 | 9.7 |
| 0 4 −5 | 1.6059 | 57.33 | 2 | 43.4 | 2.8 | 0.7 | 0.0 |
| 2 −4 3 | 1.5768 | 58.49 | 2 | 91.1 | 11.9 | 115.4 | 13.1 |
| 2 4 −4 | 1.5757 | 58.53 | 2 | 93.3 | 12.4 | 120.8 | 14.3 |
| −2 4 3 | 1.5750 | 58.56 | 2 | 55.8 | 4.4 | 44.8 | 2.0 |
| 2 4 2 | 1.5728 | 58.65 | 2 | 58.1 | 4.8 | 45.9 | 2.1 |
| 4 0 −1 | 1.5577 | 59.27 | 2 | 44.4 | 2.7 | 34.7 | 1.2 |
| 0 2 −7 | 1.5514 | 59.54 | 2 | 5.2 | 0.0 | 49.6 | 2.4 |
| −2 3 5 | 1.5443 | 59.84 | 2 | 34.6 | 1.6 | 78.6 | 5.9 |
| 4 0 −2 | 1.5432 | 59.89 | 2 | 106.8 | 15.5 | 113.7 | 12.3 |
| 4 0 0 | 1.5429 | 59.90 | 2 | 101.8 | 14.1 | 109.0 | 11.3 |
| 2 3 4 | 1.5423 | 59.93 | 2 | 17.6 | 0.4 | 55.7 | 2.9 |
| 2 2 5 | 1.5398 | 60.04 | 2 | 39.8 | 2.1 | 16.4 | 0.3 |
| 4 1 −1 | 1.5307 | 60.43 | 2 | 32.4 | 1.4 | 56.0 | 2.9 |
| −4 1 2 | 1.5142 | 61.16 | 2 | 46.7 | 2.8 | 86.6 | 6.9 |
| 4 1 0 | 1.5131 | 61.21 | 2 | 28.0 | 1.0 | 59.9 | 3.3 |
| 2 1 −7 | 1.5128 | 61.22 | 2 | 47.0 | 2.9 | 62.6 | 3.6 |
| 2 −1 6 | 1.5122 | 61.25 | 2 | 40.4 | 2.1 | 48.7 | 2.2 |
| 4 −1 1 | 1.4841 | 62.53 | 2 | 17.3 | 0.4 | 63.6 | 3.6 |
| 4 1 −3 | 1.4840 | 62.54 | 2 | 14.0 | 0.2 | 53.5 | 2.5 |
| 2 −4 4 | 1.4790 | 62.78 | 2 | 44.4 | 2.4 | 6.4 | 0.0 |
| 2 4 −5 | 1.4782 | 62.81 | 2 | 45.5 | 2.5 | 5.9 | 0.0 |
| −2 4 4 | 1.4770 | 62.87 | 2 | 78.6 | 7.5 | 61.2 | 3.3 |
| 2 4 3 | 1.4750 | 62.96 | 2 | 76.6 | 7.1 | 59.2 | 3.1 |
| 2 5 −1 | 1.4716 | 63.13 | 2 | 26.9 | 0.9 | 58.6 | 3.0 |
| 0 4 −6 | 1.4644 | 63.47 | 2 | 46.9 | 2.6 | 104.9 | 9.6 |
| 2 −5 1 | 1.4642 | 63.48 | 2 | 39.3 | 1.8 | 67.4 | 4.0 |
| 2 2 −7 | 1.4629 | 63.55 | 2 | 45.2 | 2.4 | 39.5 | 1.4 |
| 2 −2 6 | 1.4627 | 63.56 | 2 | 45.7 | 2.5 | 40.8 | 1.4 |
| 0 2 7 | 1.4555 | 63.91 | 2 | 22.6 | 0.6 | 57.3 | 2.8 |
| −4 2 2 | 1.4414 | 64.61 | 2 | 14.2 | 0.2 | 49.5 | 2.1 |
| 4 0 −4 | 1.4393 | 64.71 | 2 | 15.2 | 0.3 | 53.6 | 2.4 |
| 4 0 2 | 1.4385 | 64.75 | 2 | 13.7 | 0.2 | 51.0 | 2.2 |
| −2 5 2 | 1.4191 | 65.75 | 2 | 59.9 | 4.0 | 77.4 | 5.0 |
| 2 5 1 | 1.4173 | 65.84 | 2 | 47.6 | 2.5 | 66.7 | 3.7 |
| 0 0 8 | 1.4085 | 66.31 | 2 | 46.3 | 2.3 | 63.5 | 3.3 |
| 2 3 5 | 1.4068 | 66.40 | 2 | 31.1 | 1.0 | 55.6 | 2.5 |
| −2 2 7 | 1.3876 | 67.44 | 2 | 44.9 | 2.1 | 78.4 | 4.9 |
| 0 6 0 | 1.3864 | 67.51 | 2 | 29.5 | 0.9 | 61.3 | 3.0 |
| 2 2 6 | 1.3862 | 67.51 | 2 | 45.6 | 2.2 | 82.7 | 5.4 |
| 0 6 −2 | 1.3768 | 68.04 | 2 | 18.2 | 0.3 | 97.5 | 7.5 |
| 4 −2 2 | 1.3755 | 68.11 | 2 | 22.2 | 0.5 | 58.5 | 2.7 |
| 4 2 −4 | 1.3751 | 68.14 | 2 | 21.2 | 0.5 | 53.9 | 2.3 |
| −2 4 5 | 1.3743 | 68.18 | 2 | 48.7 | 2.4 | 52.3 | 2.2 |
| 0 2 −8 | 1.3742 | 68.19 | 2 | 49.4 | 2.5 | 49.4 | 1.9 |
| 2 4 4 | 1.3726 | 68.28 | 2 | 46.0 | 2.2 | 51.2 | 2.1 |
| 4 0 −5 | 1.3637 | 68.79 | 2 | 46.8 | 2.2 | 91.9 | 6.6 |
| −2 5 3 | 1.3632 | 68.82 | 2 | 40.8 | 1.7 | 90.6 | 6.4 |
| 4 0 3 | 1.3627 | 68.84 | 2 | 49.2 | 2.4 | 93.7 | 6.8 |
| 2 5 2 | 1.3615 | 68.91 | 2 | 50.0 | 2.5 | 90.7 | 6.4 |
| −4 3 1 | 1.3589 | 69.06 | 2 | 38.2 | 1.5 | 90.5 | 6.3 |
| 4 3 −1 | 1.3573 | 69.16 | 2 | 25.3 | 0.6 | 78.4 | 4.7 |
| 2 1 −8 | 1.3544 | 69.32 | 2 | 43.8 | 1.9 | 90.7 | 6.3 |
| 2 −1 7 | 1.3538 | 69.36 | 2 | 47.3 | 2.2 | 97.1 | 7.2 |
| −4 2 4 | 1.3457 | 69.84 | 2 | 50.7 | 2.5 | 135.7 | 14.0 |
| 4 2 2 | 1.3440 | 69.94 | 2 | 53.3 | 2.8 | 140.8 | 15.1 |

## Limits

As a test, six supercells were drawn from the harmonic phonons' own distribution of displacements, with zero-point motion. This is the rms force that the harmonic constants miss in them, as a share of the whole, at the first of 100, 300 and 600 K where it passes 40%. The test's supercell is smaller than the phonons', and has harmonic constants of its own. A large share need not shift an element's mean frequency much.

| T (K) | All atoms of ordering F1-1 | Li | N | O | Mg |
| --- | --- | --- | --- | --- | --- |
| 300 | 28% | 41% | 21% | 33% | 25% |
| 600 | 42% | 60% | 26% | 48% | 31% |

| T (K) | All atoms of ordering F1-4 | Li | N | O | Mg |
| --- | --- | --- | --- | --- | --- |
| 600 | 41% | 51% | 27% | 48% | 29% |

Texture, absorption, anomalous scattering and diffuse scattering are left out. Each ordering is periodic, so lines that come only from its order would be weaker, broader or absent in a disordered sample. In ordering F1-1 42% of the rms force at 600 K isn't harmonic, so its values at that temperature and above are rough. For Li in ordering F1-1 41% of the rms force isn't harmonic at 300 K, so that element's motion is rough from there. In ordering F1-4 41% of the rms force at 600 K isn't harmonic, so its values at that temperature and above are rough. No separate long-range electric term is added to the phonons, so the splitting of longitudinal from transverse optical modes is missing at Γ and rough near it.
